# Isotope shifts of the vibrations: Na2Cu4TeCl8, polymorph F1

The nominal charges in Na2Cu4TeCl8 are Na +1, Cu +2, Te -2 and Cl -1. F1-1 changed in the relaxation for its vibrations, so these results are of the changed structure.

The state of this polymorph that was run is F1-1.

The modes are from r²SCAN+rVV10, in our DFT code.

Changing an isotope changes the masses and leaves the force constants alone, so the shifts show which atoms each line belongs to. The dynamical matrix was built again from the force constants that were calculated for the vibrations at Γ, with each of the elements below in turn given another mass, and modes were paired by the overlap of their eigenvectors. A star marks a pair whose squared overlap is under 0.7, where the new mass mixes neighbouring modes and the shift means little. The masses are physical constants.

| Element | Usual mass (amu) | Substituted mass (amu) |
| --- | --- | --- |
| Cl | 35.450 | 36.966 |
| Cu | 63.546 | 64.928 |
| Te | 127.600 | 129.906 |

| cm⁻¹ | Symmetry | Cl's share (%), and shift with ³⁷Cl (cm⁻¹) | Cu's share (%), and shift with ⁶⁵Cu (cm⁻¹) | Te's share (%), and shift with ¹³⁰Te (cm⁻¹) |
| --- | --- | --- | --- | --- |
| 33.1 | A | 32, -0.22 | 59, -0.21 | 6, -0.02 |
| 39.8 | A | 29, -0.25 | 66, -0.28 | 2, -0.01 |
| 48.1 | A | 27, -0.28 | 67, -0.35 | 5, -0.02 |
| 55.8 | A | 47, -0.56 | 24, -0.14 | 14, -0.07 |
| 58.4 | A | 61, -0.75 | 23, -0.14 | 9, -0.05 |
| 60.5 | A | 36, -0.46 | 50, -0.33 | 4, -0.02 |
| 66.8 | A | 31, -0.43 | 34, -0.24 | 10, -0.06 |
| 71.5 | A | 20, -0.30 | 66, -0.51 | 8, -0.05 |
| 74.0 | A | 46, -0.72 | 26, -0.20 | 11, -0.07 |
| 75.5 | A | 34, -0.54 | 43, -0.35 | 15, -0.10 |
| 86.6 | A | 28, -0.52 | 50, -0.47 | 17, -0.13 |
| 88.5 | A | 42, -0.80 | 37, -0.35 | 5, -0.04 |
| 95.1 | A | 29, -0.59 | 54, -0.58 | 1, -0.01 |
| 97.1 | A | 37, -0.74 | 33, -0.32 | 6, -0.05 |
| 105.6 | A | 58, -1.30 | 20, -0.23 | 4, -0.04 |
| 108.5 | A | 63, -1.41 | 16, -0.19 | 6, -0.06 |
| 115.6 | A | 48, -1.18 | 19, -0.23 | 5, -0.05 |
| 123.5 | A | 52, -1.35 | 28, -0.38 | 10, -0.11 |
| 127.5 | A | 68, -1.81 | 10, -0.13 | 8, -0.09 |
| 134.0 | A | 76, -2.12 | 10, -0.15 | 3, -0.03 |
| 143.2 | A | 72, -2.18 | 15, -0.23 | 0, 0.00 |
| 151.0 | A | 69, -2.16 | 17, -0.28 | 2, -0.02 |
| 153.8 | A | 59, -1.87 | 7, -0.12 | 4, -0.06 |
| 159.3 | A | 38, -1.30 | 5, -0.08 | 3, -0.04 |
| 162.6 | A | 48, -1.65 | 16, -0.29 | 5, -0.08 |
| 167.1 | A | 62, -2.09 | 18, -0.32 | 6, -0.09 |
| 174.2 | A | 45, -1.58 | 6, -0.11 | 7, -0.10 |
| 183.4 | A | 51, -1.91 | 7, -0.15 | 2, -0.04 |
| 189.6 | A | 67, -2.62 | 11, -0.23 | 3, -0.05 |
| 197.3 | A | 40, -1.67 | 24, -0.52 | 16, -0.29 |
| 203.9 | A | 63, -2.66 | 22, -0.47 | 3, -0.05 |
| 217.6 | A | 52, -2.34 | 19, -0.46 | 8, -0.15 |
| 223.0 | A | 79, -3.65 | 3, -0.08 | 9, -0.18 |
| 232.2 | A | 66, -3.22 | 27, -0.68 | 4, -0.09 |
| 236.1 | A | 75, -3.65 | 15, -0.37 | 4, -0.08 |
| 243.5 | A | 69, -3.39 | 26, -0.65 | 4, -0.09 |
| 251.4 | A | 84, -4.38 | 2, -0.07 | 12, -0.26 |
| 256.0 | A | 86, -4.54 | 10, -0.28 | 2, -0.05 |
| 262.2 | A | 83, -4.46 | 15, -0.41 | 2, -0.04 |
| 275.9 | A | 68, -3.86 | 31, -0.92 | 0, -0.01 |
| 312.8 | A | 74, -4.81 | 26, -0.89 | 0, 0.00 |
| 319.5 | A | 66, -4.24 | 34, -1.13 | 0, -0.01 |

For a small change of mass, or a mode that the element dominates, and unless the mode mixes with a near one of its own symmetry, a shift is close to ω[√(1 − s(1 − m/m′)) − 1], where m and m′ are the two masses and s is the element's share of the kinetic energy. That is exact for a diatomic molecule, and for any mode to first order in the change of mass. For the mode at 313 cm⁻¹ (A) with ³⁷Cl that is 312.8 × [√(1 − 0.735 × 0.0410) − 1] = -4.75 cm⁻¹, against -4.81 from the whole matrix. The shifts are harmonic, and leave out the change of volume and the disorder of a mixture of isotopes.

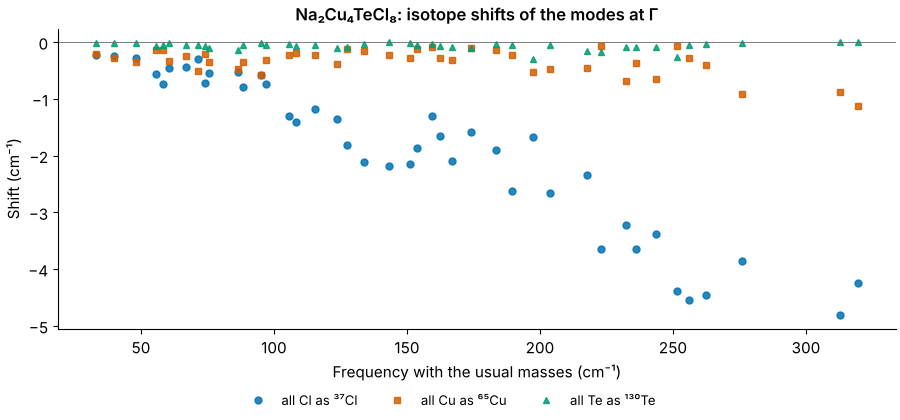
How far each real mode at Γ of polymorph F1 of Na2Cu4TeCl8 moves when all atoms of one element are given another isotope's mass.
